# Inelastic neutron scattering: ErAs3O9, polymorph S2

The nominal charges in ErAs3O9 are Er +3, As +5 and O -2.

The phonons here are calculated in the learned interatomic potential that was used for the structure search.

A neutron that creates a phonon loses that phonon's energy, so the scattering at each momentum transfer Q maps the spectrum. For one mode of angular frequency ω and eigenvector e, the strength is |Σ b·exp(−Q·U·Q/2)·(Q·e)/√m|²·(n + 1)·ħ/(2ω). Σ runs over the primitive cell's N atoms, b is the natural element's coherent scattering length in pymatgen's table, U the atom's mean square displacement, m its mass and n the mode's occupation. The dynamical matrix is taken at Q with the atoms' positions in its phases, so e already holds the phase factor through which the atoms interfere. S(Q, E) is the sum of the strengths in an energy bin, averaged over the directions of Q, and divided by N and by the bin's width. Modes under 0.1 THz are left out.

## Polymorph S2

The phonons are the learned potential's, from a supercell of 3146 atoms. In each of 40 shells of Q, 0.25 1/Å thick, 100 vectors were drawn at random. The table gives S(Q, E) in thousandths of fm² per meV and atom, averaged over ranges of Q in 1/Å. Empty rows are skipped. Below the optical modes the scattering comes from few of the vectors, and is the least sure. Warming fills the low modes, but its thermal factor also weakens every one-phonon line, so the warm spectrum can lie under the cold one at high energies.

| Energy (meV) | 20 K, Q 0 to 2 | 20 K, Q 2 to 4 | 20 K, Q 4 to 6 | 20 K, Q 6 to 8 | 20 K, Q 8 to 10 | 300 K, Q 2 to 10 |
| --- | --- | --- | --- | --- | --- | --- |
| 0.0 to 2.6 | 0.1 | 0.3 | 6.3 | 0.4 | 15.5 | 49.8 |
| 2.6 to 5.2 | 0.3 | 1.9 | 5.0 | 14.7 | 27.4 | 62.2 |
| 5.2 to 7.9 | 0.6 | 8.8 | 24.1 | 38.3 | 53.3 | 111.2 |
| 7.9 to 10.5 | 1.4 | 17.3 | 43.3 | 84.4 | 132.2 | 190.2 |
| 10.5 to 13.1 | 1.0 | 10.4 | 34.1 | 62.1 | 87.4 | 108.9 |
| 13.1 to 15.7 | 1.4 | 12.4 | 38.0 | 68.6 | 105.2 | 108.1 |
| 15.7 to 18.4 | 1.0 | 10.5 | 30.6 | 49.5 | 87.9 | 76.6 |
| 18.4 to 21.0 | 1.1 | 8.9 | 27.4 | 54.0 | 77.8 | 65.5 |
| 21.0 to 23.6 | 0.9 | 8.7 | 27.9 | 53.9 | 67.2 | 57.4 |
| 23.6 to 26.2 | 0.3 | 4.3 | 14.1 | 21.3 | 32.2 | 24.6 |
| 26.2 to 28.9 | 0.5 | 3.1 | 10.3 | 20.1 | 24.3 | 18.0 |
| 28.9 to 31.5 | 0.9 | 8.3 | 21.2 | 35.9 | 58.1 | 36.6 |
| 31.5 to 34.1 | 0.6 | 6.7 | 19.3 | 33.6 | 46.1 | 29.9 |
| 34.1 to 36.7 | 1.2 | 14.1 | 40.9 | 69.5 | 101.1 | 62.6 |
| 36.7 to 39.3 | 0.5 | 6.9 | 16.7 | 30.3 | 44.3 | 26.6 |
| 39.3 to 42.0 | 1.1 | 14.2 | 39.0 | 67.7 | 102.6 | 58.3 |
| 42.0 to 44.6 | 0.9 | 6.5 | 16.9 | 29.9 | 46.3 | 25.5 |
| 44.6 to 47.2 | 1.2 | 10.1 | 26.7 | 49.3 | 77.2 | 41.1 |
| 47.2 to 49.8 | 0.9 | 5.2 | 15.9 | 23.8 | 38.0 | 20.5 |
| 49.8 to 52.5 | 0.8 | 4.4 | 11.1 | 22.5 | 30.2 | 16.5 |
| 52.5 to 55.1 | 0.6 | 4.4 | 10.5 | 18.5 | 31.9 | 15.6 |
| 55.1 to 57.7 | 0.6 | 4.5 | 10.8 | 20.1 | 29.8 | 15.2 |
| 57.7 to 60.3 | 0.5 | 4.3 | 9.2 | 18.6 | 27.6 | 13.9 |
| 60.3 to 63.0 | 0.1 | 4.9 | 11.3 | 19.2 | 33.0 | 16.3 |
| 63.0 to 65.6 | 0.2 | 4.6 | 13.6 | 22.1 | 32.4 | 17.2 |
| 65.6 to 68.2 | 0.3 | 4.7 | 12.5 | 20.5 | 32.3 | 16.4 |
| 68.2 to 70.8 | 0.4 | 4.7 | 11.0 | 21.8 | 33.3 | 16.4 |
| 70.8 to 73.4 | 0.7 | 5.7 | 14.2 | 24.8 | 36.9 | 18.8 |
| 73.4 to 76.1 | 1.0 | 7.1 | 16.7 | 31.8 | 52.0 | 24.6 |
| 76.1 to 78.7 | 1.1 | 8.0 | 19.6 | 35.6 | 59.4 | 27.7 |
| 78.7 to 81.3 | 0.2 | 2.1 | 3.7 | 8.5 | 12.7 | 6.1 |
| 81.3 to 83.9 | 0.8 | 6.0 | 12.8 | 26.0 | 37.8 | 18.4 |
| 83.9 to 86.6 | 0.6 | 5.4 | 11.9 | 21.3 | 32.3 | 15.7 |
| 86.6 to 89.2 | 0.4 | 2.2 | 5.7 | 9.8 | 17.1 | 7.6 |
| 89.2 to 91.8 | 0.6 | 3.5 | 8.3 | 16.4 | 27.0 | 12.0 |
| 91.8 to 94.4 | 1.7 | 6.4 | 19.1 | 34.9 | 52.4 | 24.7 |
| 94.4 to 97.0 | 4.1 | 12.6 | 34.5 | 71.4 | 105.9 | 49.3 |
| 97.0 to 99.7 | 0.9 | 4.4 | 10.9 | 19.8 | 29.0 | 14.1 |
| 99.7 to 102.3 | 0.1 | 0.4 | 0.8 | 0.9 | 2.2 | 1.0 |

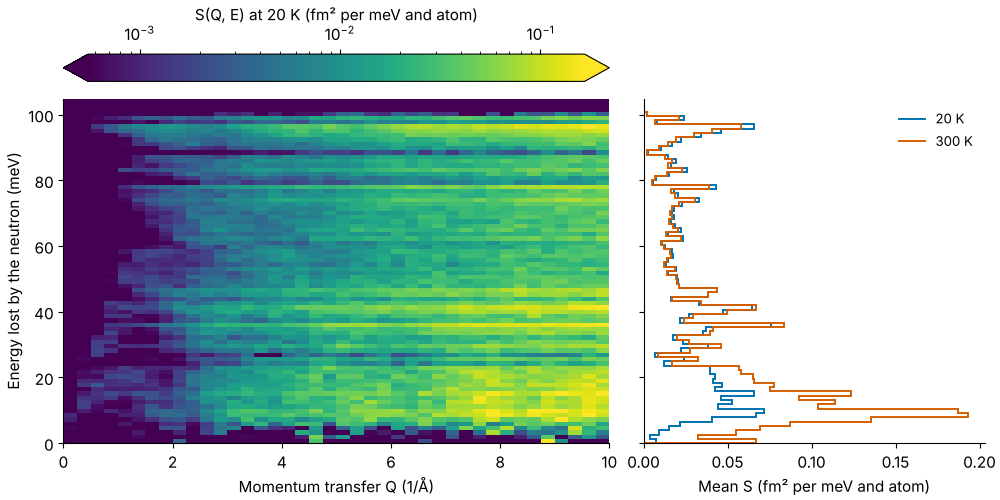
The coherent one-phonon scattering by a powder of S2 at 20 K (left, on a logarithmic scale), and its mean over Q from 2 to 10 1/Å at two temperatures (right). The speckle comes from sampling 100 vectors in each shell of Q.

These are the peaks of the mean spectrum at 20 K. A peak is a bin, 1.31 meV wide, that stands over three combined standard errors above the dip between it and any higher one. The search starts after the first bin that lies wholly above 0.1 THz, and at most the ten highest are listed.

| Energy (meV) | THz | S (fm² per meV and atom) | Standard error of S over ten batches of directions |
| --- | --- | --- | --- |
| 9.8 | 2.38 | 0.0717 | ±0.0025 |
| 15.1 | 3.65 | 0.0659 | ±0.0040 |
| 29.5 | 7.14 | 0.0385 | ±0.0011 |
| 36.1 | 8.72 | 0.0756 | ±0.0014 |
| 41.3 | 9.99 | 0.0645 | ±0.0014 |
| 46.6 | 11.26 | 0.0435 | ±0.0008 |
| 74.1 | 17.92 | 0.0332 | ±0.0008 |
| 78.0 | 18.87 | 0.0433 | ±0.0010 |
| 83.3 | 20.14 | 0.0258 | ±0.0011 |
| 96.4 | 23.31 | 0.0659 | ±0.0014 |

## Limits

The bars cover the sampling alone. Incoherent scattering, absorption, scattering by several phonons and the modes' widths are left out, as is which Q and E an instrument can reach. With the force constants interpolated between the supercell's own wave vectors, S2 has imaginary modes down to 0.25i THz, which are left out of any sum that meets them. At q = (1/14, −1/14, −1/14) in the conventional cell's reciprocal axes, interpolation gives 0.25i THz, and a supercell that holds that wave vector gives 0.48 THz. So that mode is an artefact of the interpolation. No separate long-range electric term is added to the phonons, so the splitting of longitudinal from transverse optical modes is missing at Γ and rough near it.

Further known sources of error: the cell's limited size.
